# The electronic properties of each polymorph of VBSO3

The nominal charges in VBSO3 are V +5, B +3, S -2 and O -2. A search with a learned interatomic potential found its low states, of which a few were chosen to stand for the rest. The states were relaxed in DFT (VASP 6.6.1, r²SCAN+rVV10, PAW, a cutoff of 600 eV, no spin-orbit coupling and no U), keeping their symmetry. They were picked by the potential's energies, as the lowest states of the close polymorphs and of some unlike ones, so some low states are left out. The relaxations used a coarser k-mesh than the final energies and bands. Spins started parallel, so other magnetic orders weren't tried here. A structure is given by its space group, its conventional cell in Å and degrees, and one atom of each site, with its Wyckoff position and fractional coordinates. Wave vectors and meshes refer to the primitive cell that was calculated, which isn't always the one printed. An atom's neighbours are those within 1.2 times the distance of its nearest, with each distance scaled by the two atoms' covalent radii, and any within the sum of those radii.

## Each polymorph's properties

The polymorphs' properties are for static structures, with no thermal expansion and no shift of the gap by vibrations.

Polymorph S2, which is taken as one ordered structure:
volume: 12.24 Å³/atom
r²SCAN+rVV10 gap: 0.261 eV
r²SCAN+rVV10 direct gap: 0.261 eV
net moment: 0.250 μB/atom
mean inverse hole mass: 0.84 per electron mass
mean inverse electron mass: 0.61 per electron mass

Polymorph S9, which is taken as one ordered structure:
volume: 12.30 Å³/atom
r²SCAN+rVV10 gap: 0.425 eV
r²SCAN+rVV10 direct gap: 0.433 eV
net moment: 0.250 μB/atom
mean inverse hole mass: 0.20 per electron mass
mean inverse electron mass: 0.21 per electron mass

Polymorph S11, which is taken as one ordered structure:
volume: 12.28 Å³/atom
r²SCAN+rVV10 gap: 0.323 eV
r²SCAN+rVV10 direct gap: 0.366 eV
net moment: 0.250 μB/atom
mean inverse hole mass: 0.07 per electron mass
mean inverse electron mass: 0.30 per electron mass

Polymorph S13, which is taken as one ordered structure:
volume: 12.35 Å³/atom
r²SCAN+rVV10 gap: 0.374 eV
r²SCAN+rVV10 direct gap: 0.384 eV
net moment: 0.250 μB/atom
mean inverse hole mass: 0.20 per electron mass
mean inverse electron mass: 0.10 per electron mass

Polymorph S12, which is taken as one ordered structure:
volume: 12.28 Å³/atom
r²SCAN+rVV10 gap: 0.396 eV
r²SCAN+rVV10 direct gap: 0.442 eV
net moment: 0.250 μB/atom
mean inverse hole mass: 0.11 per electron mass
mean inverse electron mass: 0.38 per electron mass

Polymorph S53, which is taken as one ordered structure:
volume: 13.61 Å³/atom
r²SCAN+rVV10 gap: 0.700 eV
r²SCAN+rVV10 direct gap: 0.726 eV
net moment: 0.250 μB/atom
mean inverse hole mass: 0.22 per electron mass
mean inverse electron mass: 0.26 per electron mass

Polymorph S40, which is taken as one ordered structure:
volume: 13.59 Å³/atom
r²SCAN+rVV10 gap: 0.566 eV
r²SCAN+rVV10 direct gap: 0.617 eV
net moment: 0.250 μB/atom
mean inverse hole mass: 0.32 per electron mass
mean inverse electron mass: 0.16 per electron mass

Polymorph S15, which is taken as one ordered structure:
volume: 12.47 Å³/atom
r²SCAN+rVV10 gap: 0.140 eV
r²SCAN+rVV10 direct gap: 0.141 eV
net moment: 0.167 μB/atom
mean inverse hole mass: 0.46 per electron mass
mean inverse electron mass: 0.36 per electron mass

Polymorph S35, which is taken as one ordered structure:
volume: 10.88 Å³/atom
r²SCAN+rVV10 gap: 0.463 eV
r²SCAN+rVV10 direct gap: 0.491 eV
net moment: 0.333 μB/atom
mean inverse hole mass: 0.14 per electron mass
mean inverse electron mass: 1.60 per electron mass

Polymorph S65, which is taken as one ordered structure:
volume: 13.63 Å³/atom
r²SCAN+rVV10 gap: 0.642 eV
r²SCAN+rVV10 direct gap: 0.665 eV
net moment: 0.167 μB/atom
mean inverse hole mass: 0.43 per electron mass
mean inverse electron mass: 0.47 per electron mass

Polymorph S52, which is taken as one ordered structure:
volume: 14.03 Å³/atom
r²SCAN+rVV10 gap: 0.540 eV
r²SCAN+rVV10 direct gap: 0.540 eV
net moment: 0.167 μB/atom
mean inverse hole mass: 0.42 per electron mass
mean inverse electron mass: 0.72 per electron mass

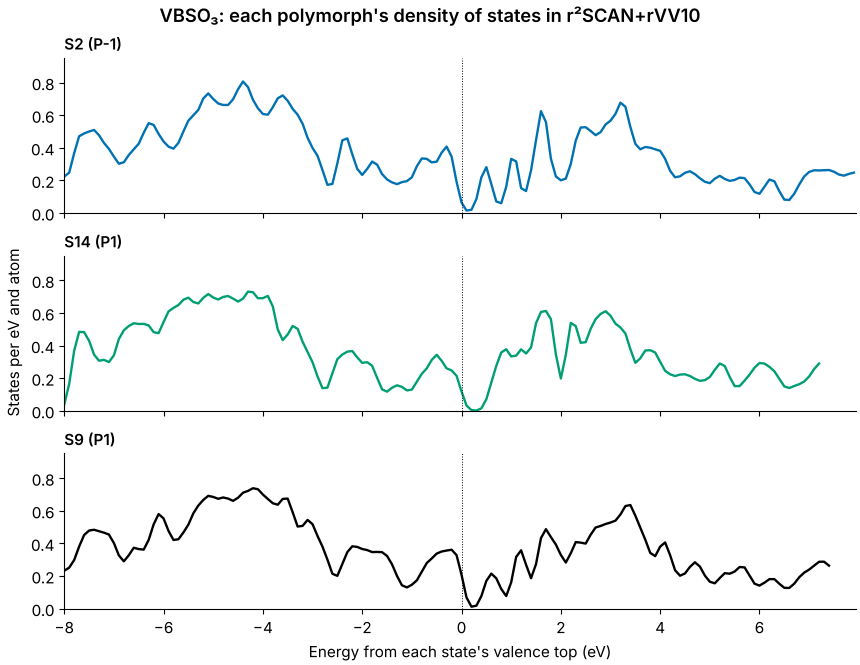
The density of states of S2, S14 and S9, the lowest 3 polymorphs in the potential at 300 K that have DFT. Each state's valence top is put at 0, and each is smeared by 0.1 eV.
